# Inelastic neutron scattering: NiH2BrN, polymorph S53

The nominal charges in NiH2BrN are Ni +2, H +1, Br -1 and N -3.

The phonons here are calculated in the learned interatomic potential that was used for the structure search.

A neutron that creates a phonon loses that phonon's energy, so the scattering at each momentum transfer Q maps the spectrum. For one mode of angular frequency ω and eigenvector e, the strength is |Σ b·exp(−Q·U·Q/2)·(Q·e)/√m|²·(n + 1)·ħ/(2ω). Σ runs over the primitive cell's N atoms, b is the natural element's coherent scattering length in pymatgen's table, U the atom's mean square displacement, m its mass and n the mode's occupation. The dynamical matrix is taken at Q with the atoms' positions in its phases, so e already holds the phase factor through which the atoms interfere. S(Q, E) is the sum of the strengths in an energy bin, averaged over the directions of Q, and divided by N and by the bin's width. Modes under 0.1 THz are left out.

## Polymorph S53

The phonons are the learned potential's, from a supercell of 3080 atoms. In each of 40 shells of Q, 0.25 1/Å thick, 100 vectors were drawn at random. The table gives S(Q, E) in thousandths of fm² per meV and atom, averaged over ranges of Q in 1/Å. Empty rows are skipped. Below the optical modes the scattering comes from few of the vectors, and is the least sure. Warming fills the low modes, but its thermal factor also weakens every one-phonon line, so the warm spectrum can lie under the cold one at high energies.

| Energy (meV) | 20 K, Q 0 to 2 | 20 K, Q 2 to 4 | 20 K, Q 4 to 6 | 20 K, Q 6 to 8 | 20 K, Q 8 to 10 | 300 K, Q 2 to 10 |
| --- | --- | --- | --- | --- | --- | --- |
| 0.0 to 2.6 | 4.5 | 8.6 | 30.5 | 90.8 | 115.6 | 309.8 |
| 2.6 to 5.2 | 3.7 | 45.6 | 103.4 | 149.4 | 266.7 | 452.6 |
| 5.2 to 7.8 | 6.9 | 75.6 | 208.5 | 338.4 | 503.7 | 597.6 |
| 7.8 to 10.4 | 11.3 | 90.5 | 263.6 | 439.7 | 621.9 | 577.9 |
| 10.4 to 13.0 | 9.9 | 61.3 | 163.3 | 285.2 | 396.6 | 313.9 |
| 13.0 to 15.5 | 6.2 | 35.8 | 95.7 | 181.7 | 250.7 | 173.3 |
| 15.5 to 18.1 | 3.8 | 30.6 | 83.4 | 145.2 | 209.0 | 126.9 |
| 18.1 to 20.7 | 3.2 | 59.9 | 115.5 | 175.1 | 257.5 | 154.1 |
| 20.7 to 23.3 | 4.3 | 79.6 | 184.0 | 264.2 | 339.2 | 198.0 |
| 23.3 to 25.9 | 0.7 | 34.8 | 89.1 | 82.8 | 144.0 | 71.5 |
| 25.9 to 28.5 | 0.2 | 25.1 | 101.9 | 94.3 | 148.4 | 70.8 |
| 28.5 to 31.1 | 0.2 | 13.7 | 42.8 | 46.9 | 60.6 | 30.1 |
| 57.0 to 59.6 | 1.7 | 23.6 | 82.1 | 100.7 | 139.5 | 58.8 |
| 59.6 to 62.2 | 1.2 | 19.8 | 75.9 | 105.6 | 145.5 | 57.6 |
| 62.2 to 64.8 | 0.1 | 1.4 | 3.2 | 3.7 | 7.6 | 2.6 |
| 64.8 to 67.3 | 0.1 | 1.0 | 2.2 | 2.1 | 4.0 | 1.2 |
| 67.3 to 69.9 | 2.5 | 37.5 | 97.4 | 111.7 | 184.8 | 65.9 |
| 69.9 to 72.5 | 2.8 | 32.0 | 72.4 | 75.4 | 116.5 | 44.4 |
| 72.5 to 75.1 | 3.2 | 20.3 | 37.5 | 38.3 | 43.6 | 18.8 |
| 75.1 to 77.7 | 2.7 | 16.0 | 26.6 | 30.0 | 39.1 | 15.0 |
| 77.7 to 80.3 | 0.6 | 3.1 | 4.8 | 4.4 | 6.2 | 2.5 |
| 95.8 to 98.4 | 0.1 | 6.4 | 13.2 | 14.9 | 11.0 | 6.2 |
| 98.4 to 101.0 | 1.4 | 19.8 | 39.2 | 41.9 | 38.8 | 18.7 |
| 101.0 to 103.6 | 1.5 | 17.0 | 38.7 | 40.8 | 33.8 | 17.5 |
| 103.6 to 106.2 | 0.7 | 6.6 | 12.7 | 16.4 | 13.0 | 6.4 |
| 106.2 to 108.8 | 5.1 | 16.5 | 25.7 | 32.8 | 34.4 | 15.1 |
| 108.8 to 111.4 | 7.2 | 31.5 | 44.5 | 57.5 | 58.1 | 26.8 |
| 111.4 to 114.0 | 4.1 | 11.2 | 15.6 | 22.2 | 22.2 | 9.8 |
| 114.0 to 116.6 | 1.2 | 2.5 | 2.4 | 4.8 | 4.8 | 2.0 |
| 191.7 to 194.3 | 0.4 | 2.1 | 2.9 | 3.3 | 2.9 | 1.3 |
| 194.3 to 196.9 | 2.4 | 12.2 | 15.3 | 22.7 | 17.8 | 8.1 |
| 196.9 to 199.5 | 2.0 | 7.7 | 11.3 | 13.1 | 10.8 | 5.2 |
| 199.5 to 202.0 | 3.1 | 10.4 | 12.5 | 19.2 | 14.6 | 6.8 |
| 202.0 to 204.6 | 0.0 | 0.0 | 0.1 | 0.0 | 0.0 | 0.0 |
| 427.4 to 430.0 | 2.5 | 12.1 | 19.7 | 42.3 | 34.6 | 14.4 |
| 430.0 to 432.6 | 0.4 | 1.6 | 1.9 | 5.1 | 4.0 | 1.6 |
| 435.2 to 437.8 | 0.4 | 1.7 | 7.0 | 10.9 | 10.0 | 3.8 |
| 437.8 to 440.4 | 1.3 | 5.6 | 19.3 | 31.4 | 31.0 | 11.3 |

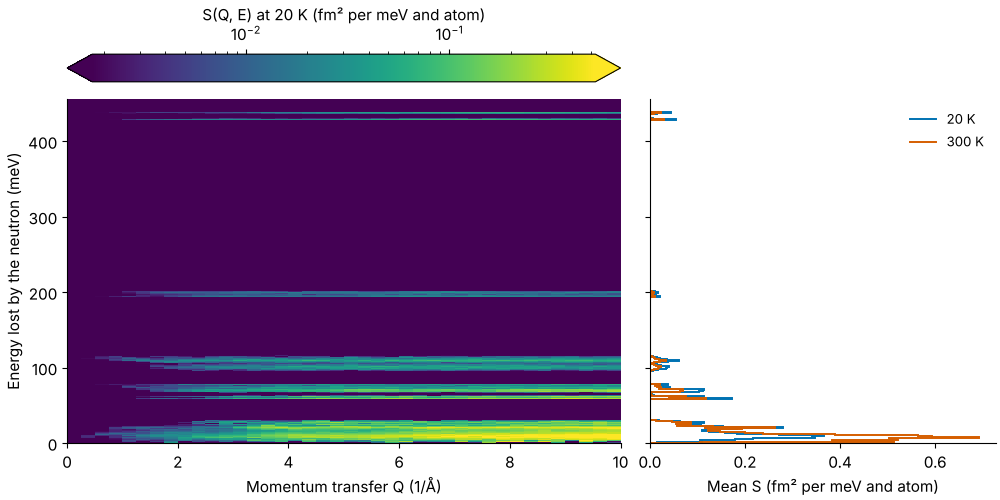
The coherent one-phonon scattering by a powder of S53 at 20 K (left, on a logarithmic scale), and its mean over Q from 2 to 10 1/Å at two temperatures (right). The speckle comes from sampling 100 vectors in each shell of Q.

These are the peaks of the mean spectrum at 20 K. A peak is a bin, 1.30 meV wide, that stands over three combined standard errors above the dip between it and any higher one. The search starts after the first bin that lies wholly above 0.1 THz, and at most the ten highest are listed.

| Energy (meV) | THz | S (fm² per meV and atom) | Standard error of S over ten batches of directions |
| --- | --- | --- | --- |
| 9.7 | 2.35 | 0.3668 | ±0.0065 |
| 18.8 | 4.54 | 0.1830 | ±0.0077 |
| 21.4 | 5.17 | 0.2793 | ±0.0065 |
| 25.3 | 6.11 | 0.1066 | ±0.0038 |
| 27.8 | 6.73 | 0.1137 | ±0.0049 |
| 58.9 | 14.25 | 0.1729 | ±0.0070 |
| 61.5 | 14.88 | 0.1128 | ±0.0021 |
| 70.6 | 17.07 | 0.1135 | ±0.0044 |
| 109.4 | 26.46 | 0.0603 | ±0.0021 |
| 429.4 | 103.82 | 0.0544 | ±0.0007 |

## Limits

As a test, six supercells were drawn from the harmonic phonons' own distribution of displacements, with zero-point motion. This is the rms force that the harmonic constants miss in them, as a share of the whole, at the first of 100, 300 and 600 K where it passes 40%. The test's supercell is smaller than the phonons', and has harmonic constants of its own. A large share need not shift an element's mean frequency much.

| T (K) | All atoms of S53 | H | N | Ni | Br |
| --- | --- | --- | --- | --- | --- |
| 100 | 44% | 44% | 44% | 20% | 26% |

The bars cover the sampling alone. Incoherent scattering, absorption, scattering by several phonons and the modes' widths are left out, as is which Q and E an instrument can reach. In S53 44% of the rms force at 100 K isn't harmonic, so its values at that temperature and above are rough. No separate long-range electric term is added to the phonons, so the splitting of longitudinal from transverse optical modes is missing at Γ and rough near it. The potential has no spins, and magnetic scattering is left out. Ordinary hydrogen scatters mostly incoherently, so a measured spectrum would follow its own motion instead.
